# Optical properties: Sr5Ge2Cl2, polymorph S1

The nominal charges in Sr5Ge2Cl2 are Sr +2, Ge -4 and Cl -1.

It is one ordered structure, in space group P21/c.



### Set-up

The cell has 36 atoms, and these vectors in Å, which fix the axes x, y and z and all fractional coordinates: a₁ = (7.5604, 0.0000, 0.1763); a₂ = (0.0000, 9.0829, 0.0000); a₃ = (-0.4067, 0.0000, 16.2185). The ground state is that of r²SCAN+rVV10 in VASP, at 600 eV on a 3×3×2 mesh, with 368 valence electrons.

```
       N       E                     dE             d eps       ncg     rms          rms(c)
DAV:   1    -0.595018873492E+03   -0.59502E+03   -0.12103E+01  3664   0.138E+01    0.586E+01
DAV:   2    -0.594880498442E+03    0.13838E+00   -0.86210E-01  5120   0.517E+00    0.336E+01
DAV:   3    -0.594877823710E+03    0.26747E-02   -0.68075E-01  4608   0.274E+00    0.495E+00
DAV:   4    -0.594858116557E+03    0.19707E-01   -0.19318E-01  5056   0.222E+00    0.425E+00
DAV:   5    -0.594860743115E+03   -0.26266E-02   -0.19091E-02  5720   0.415E-01    0.581E-01
DAV:   6    -0.594860636568E+03    0.10655E-03   -0.64133E-04  4024   0.115E-01    0.545E-01
DAV:   7    -0.594860469624E+03    0.16694E-03   -0.42791E-04  4600   0.983E-02    0.523E-02
DAV:   8    -0.594860464473E+03    0.51503E-05   -0.28829E-05  2792   0.180E-02
   1 F= -.59486046E+03 E0= -.59486046E+03  d E =-.255604E-11
```

Its density was then held while many empty bands were found on other meshes. ε₂ is the sum of the squared dipoles of all the vertical transitions at each energy, broadened by Gaussians of 0.1 eV, since tetrahedra need too much memory in so large a cell. This treats electrons and holes as independent, so it has no excitons, no local fields and no transitions that need a phonon. These are the optical run's main settings.

```
ENCUT = 600
NBANDS = 494
ISMEAR = 0
SIGMA = 0.1
METAGGA = R2SCAN
LUSE_VDW = True
BPARAM = 11.95
CPARAM = 0.0093
ICHARG = 11
LOPTICS = True
OMEGAMAX = 120
NEDOS = 12001
CSHIFT = 1e-06
```

### Convergence

Both meshes are moved off Γ by half a step, along each axis that has more than one point. A point that lies right on a light band's edge gives that edge too much weight, and here the edge is at Γ.

On the 4×3×2 mesh VASP's real part begins with the static tensor:

```
  frequency dependent      REAL DIELECTRIC FUNCTION (independent particle, no local field effects) density-density
     E(ev)        X           Y           Z
    0.000000   11.935165   10.296191   10.245378
```

On the 5×4×3 mesh VASP's real part begins with the static tensor:

```
  frequency dependent      REAL DIELECTRIC FUNCTION (independent particle, no local field effects) density-density
     E(ev)        X           Y           Z
    0.000000   12.426604   10.360923   10.228431
```

| Mesh | Distinct points | Bands | Complete to (eV) | Least direct gap (eV) | ε₁(0) along x | Along y | Along z | Mean |
| --- | --- | --- | --- | --- | --- | --- | --- | --- |
| 4×3×2 | 8 | 496 | 18.95 | 0.847 | 11.910 | 10.281 | 10.234 | 10.809 |
| 5×4×3 | 16 | 496 | 18.85 | 0.746 | 12.413 | 10.354 | 10.220 | 10.995 |

A run is complete up to its top band's lowest level, measured from the valence top. VASP rounds the number of bands up to suit its processors, so two meshes can have unlike numbers. The finer mesh is the one used from here on. As a check, the static limit was also summed directly from the dipoles at the mesh's points, as ε = 1 + (8π e²/V) Σ w r²/ΔE, where r² is the squared dipole as a mean over x, y and z, with e² = 14.400 eV Å, V = 1114.38 Å³ and w each point's weight with its spins. That gives 10.991, against 11.005 from VASP. Up to 16 eV, where both runs are complete, this sum is 10.484 on the coarser mesh and 10.663 on the finer. The table shows how this sum and the oscillator strengths build up with the transitions' energy.

| Up to (eV) | ε₁(0) so far | Electrons' worth of strength |
| --- | --- | --- |
| 1 | 1.364 | 0.25 |
| 2 | 5.058 | 7.72 |
| 3 | 7.441 | 19.10 |
| 4 | 8.621 | 30.53 |
| 5 | 9.259 | 40.84 |
| 6 | 9.684 | 51.15 |
| 7 | 9.936 | 59.62 |
| 8 | 10.095 | 66.86 |
| 10 | 10.366 | 84.53 |
| 12 | 10.539 | 101.01 |
| 14 | 10.612 | 110.87 |
| 16 | 10.663 | 120.08 |
| 18 | 10.690 | 126.40 |
| 20 | 10.719 | 135.09 |
| 22 | 10.796 | 162.65 |
| 24 | 10.881 | 199.11 |
| 26 | 10.938 | 227.47 |
| 28 | 10.961 | 240.88 |
| 30 | 10.974 | 249.23 |
| all | 10.991 | 265.35 |

A complete set of bands would give about the cell's 368 electrons, so 103 are missing, all in transitions above 18.85 eV. One electron's strength at the energy ΔE adds (4π e² ħ²/mV)/ΔE² = 1.24 eV²/ΔE² to the static permittivity. So the permittivity here is too low, by at most 103 × 1.24/18.85² = 0.36, and by less as far as those transitions lie higher.

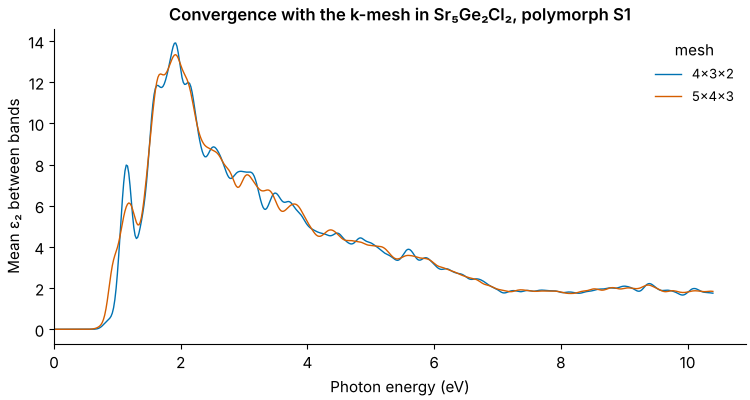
The mean ε₂ of transitions between bands on each k-mesh, as calculated, with no shift and no further smoothing.

### The gap

The band edges were sought on the finer mesh and in a further run at the held density, at Γ and at the band edges' own points. These are VASP's levels in eV round the gap, where the edges and the least direct gap lie.

```
 k-point     2 :       0.0000    0.0000    0.0000
  band No.  band energies     occupation
    183       4.0168      2.00000
    184       4.2407      2.00000
    185       4.6438      0.00000
    186       4.9096      0.00000
```

So r²SCAN+rVV10 has the valence top at Γ and the conduction bottom at Γ, and its gap is 4.6438 − 4.2407 = 0.403 eV. The least direct gap is 0.403 eV, at Γ.

A semilocal functional tends to make gaps too narrow, so the levels were calculated again in the hybrid HSE06. A gap needs fewer k-points than a spectrum does. It was run at 500 eV on a 3×2×2 mesh, with the band edges' own points added at no weight where the mesh lacks them. r²SCAN was run first with the same settings and no rVV10, to give the starting orbitals and a gap to compare with.

```
 k-point     1 :       0.0000    0.0000    0.0000
  band No.  band energies     occupation
    183       4.0453      2.00000
    184       4.2740      2.00000
    185       4.7108      0.00000
    186       4.9684      0.00000
```

Its gap is 4.7108 − 4.2740 = 0.437 eV, and its least direct gap among these few points 0.437 eV. The hybrid then took these settings and cycles.

```
ENCUT = 500
NBANDS = 224
GGA = PE
LHFCALC = True
HFSCREEN = 0.20787
PRECFOCK = Fast
```

```
       N       E                     dE             d eps       ncg     rms          rms(c)
DAV:   1    -0.245625599309E+03   -0.24563E+03   -0.70286E+00  4024   0.957E+00    0.235E+01
DAV:   2    -0.245714979043E+03   -0.89380E-01   -0.68372E-01  5128   0.248E+00    0.361E+01
DAV:   3    -0.245699700293E+03    0.15279E-01   -0.50848E-02  5176   0.618E-01    0.312E+01
DAV:   4    -0.245693155682E+03    0.65446E-02   -0.16900E-02  3640   0.347E-01    0.237E+01
DAV:   5    -0.245692158207E+03    0.99748E-03   -0.94249E-03  3456   0.287E-01    0.179E+01
DAV:   6    -0.245692107212E+03    0.50995E-04   -0.23572E-03  2616   0.195E-01    0.135E+01
DAV:   7    -0.245692097111E+03    0.10102E-04   -0.80809E-04  2248   0.154E-01
   1 F= -.24569210E+03 E0= -.24569210E+03  d E =-.199808E-26
```

These are its levels at every point that was run.

```
 k-point     1 :       0.0000    0.0000    0.0000
  band No.  band energies     occupation
    183       3.8826      2.00000
    184       4.1544      2.00000
    185       4.6922      0.00000
    186       5.0645      0.00000
 k-point     2 :       0.3333    0.0000    0.0000
  band No.  band energies     occupation
    183       3.6401      2.00000
    184       3.8469      2.00000
    185       5.2439      0.00000
    186       5.3059      0.00000
 k-point     3 :       0.0000    0.5000    0.0000
  band No.  band energies     occupation
    183       3.8636      2.00000
    184       3.8636      2.00000
    185       5.1083      0.00000
    186       5.1083      0.00000
 k-point     4 :       0.3333    0.5000    0.0000
  band No.  band energies     occupation
    183       3.8206      2.00000
    184       3.8206      2.00000
    185       5.4049      0.00000
    186       5.4049      0.00000
 k-point     5 :       0.0000    0.0000    0.5000
  band No.  band energies     occupation
    183       4.0126      2.00000
    184       4.0126      2.00000
    185       4.9360      0.00000
    186       4.9360      0.00000
 k-point     6 :       0.3333    0.0000    0.5000
  band No.  band energies     occupation
    183       3.6899      2.00000
    184       3.6905      2.00000
    185       5.2819      0.00000
    186       5.2822      0.00000
 k-point     7 :       0.0000    0.5000    0.5000
  band No.  band energies     occupation
    183       3.7526      2.00000
    184       3.7526      2.00000
    185       5.2585      0.00000
    186       5.2585      0.00000
 k-point     8 :       0.3333    0.5000    0.5000
  band No.  band energies     occupation
    183       3.7927      2.00000
    184       3.7927      2.00000
    185       5.4002      0.00000
    186       5.4003      0.00000
```

The valence top lies at Γ and the conduction bottom at Γ, so the gap is 4.6922 − 4.1544 = 0.538 eV. Among these points the least direct gap is 0.538 eV, at Γ. At the same settings the hybrid thus changes the gap by +0.101 eV. Those settings, with no rVV10, a lower cutoff and fewer points, take the gap from r²SCAN+rVV10's 0.403 to 0.437 eV, which no error bar here covers. Against the gap of the spectrum's own bands, HSE06's lies 0.5378 − 0.4031 = 0.1347 eV higher. Moving all their empty levels up by that puts their least direct gap at 0.403 + 0.135 = 0.54 eV.

For an error bar both were run again on a 2×2×1 mesh. First r²SCAN, then HSE06:

```
 k-point     1 :       0.0000    0.0000    0.0000
  band No.  band energies     occupation
    183       4.0478      2.00000
    184       4.2789      2.00000
    185       4.7132      0.00000
    186       4.9687      0.00000
```

```
 k-point     1 :       0.0000    0.0000    0.0000
  band No.  band energies     occupation
    183       3.8791      2.00000
    184       4.1481      2.00000
    185       4.6994      0.00000
    186       5.0671      0.00000
```

Here the gaps are 4.7132 − 4.2789 = 0.434 eV and 4.6994 − 4.1481 = 0.551 eV, so the hybrid's change is +0.117 eV. HSE06's gaps on the two meshes differ by |0.5378 − 0.5513| = 0.0135 eV.

Heavy atoms' orbitals make up part of the band edges, so r²SCAN was also run with spinors and spin–orbit coupling, self-consistently on a 2×2×1 mesh with the band edges' own points added. Without the coupling it gave edges that are already printed above. These are the edges with it, where each level holds one electron.

```
 k-point     1 :       0.0000    0.0000    0.0000
  band No.  band energies     occupation
    365       4.0806      1.00000
    366       4.0806      1.00000
    367       4.2811      1.00000
    368       4.2811      1.00000
    369       4.7131      0.00000
    370       4.7131      0.00000
    371       4.9686      0.00000
    372       4.9686      0.00000
```

The gap goes from 4.7132 − 4.2789 = 0.434 eV to 4.7131 − 4.2811 = 0.432 eV, a change of -0.002 eV. Added to HSE06's gap, that gives 0.54 eV. The spectrum below leaves the coupling out.

### Which transitions are allowed

A transition's oscillator strength along an axis is f = ΔE |r|² / (ħ²/2m), with r the dipole between its two states, read from VASP's file WAVEDER. It is added up over degenerate levels, for one spin. ħ²/2m is 3.810 eV Å². Here and below, physical constants are CODATA's. V1 is the highest filled band and C1 the lowest empty one. Here a transition counts as allowed if f reaches 0.05 along some axis, as forbidden if it stays under 0.001, and as weak in between. These are the lowest at the points of the further run, among those from at most the 11 highest filled bands to at most the 7 lowest empty ones, with r²SCAN+rVV10's own energies.

At (-0.1, 0.125, 0.167):

| ΔE (eV) | From | To | r² along x, y, z (Å²) | f along x | f along y | f along z | Kind |
| --- | --- | --- | --- | --- | --- | --- | --- |
| 0.746 | V1 (Ge p 56% and Sr d 34%) | C1 (Sr d 44%, Sr s 18%, Ge p 13% and Ge s 12%) | 0.2164, 0.0252, 0.0733 | 0.0423 | 0.0049 | 0.0143 | weak |
| 0.843 | V1 (Ge p 56% and Sr d 34%) | C2 (Sr d 74%) | 0.0323, 0.0294, 0.3575 | 0.0072 | 0.0065 | 0.0791 | allowed |
| 0.928 | V2 (Ge p 59% and Sr d 31%) | C1 (Sr d 44%, Sr s 18%, Ge p 13% and Ge s 12%) | 3.9179, 2.9063, 0.0558 | 0.9547 | 0.7082 | 0.0136 | allowed |
| 1.025 | V2 (Ge p 59% and Sr d 31%) | C2 (Sr d 74%) | 0.0034, 0.0333, 0.0857 | 0.0009 | 0.0089 | 0.0231 | weak |
| 1.041 | V3 (Ge p 58% and Sr d 28%) | C1 (Sr d 44%, Sr s 18%, Ge p 13% and Ge s 12%) | 0.0672, 0.0497, 0.0172 | 0.0184 | 0.0136 | 0.0047 | weak |
| 1.059 | V1 (Ge p 56% and Sr d 34%) | C3 (Sr d 85%) | 5.9034, 0.3254, 0.1434 | 1.6406 | 0.0904 | 0.0398 | allowed |
| 1.072 | V4 (Ge p 57% and Sr d 27%) | C1 (Sr d 44%, Sr s 18%, Ge p 13% and Ge s 12%) | 0.0360, 0.4613, 0.3193 | 0.0101 | 0.1298 | 0.0898 | allowed |
| 1.138 | V3 (Ge p 58% and Sr d 28%) | C2 (Sr d 74%) | 0.1285, 0.0979, 0.0181 | 0.0384 | 0.0293 | 0.0054 | weak |
| 1.169 | V4 (Ge p 57% and Sr d 27%) | C2 (Sr d 74%) | 0.0771, 0.0194, 0.0012 | 0.0237 | 0.0060 | 0.0004 | weak |
| 1.190 | V5 (Ge p 56% and Sr d 30%) | C1 (Sr d 44%, Sr s 18%, Ge p 13% and Ge s 12%) | 1.0478, 0.0176, 0.2940 | 0.3274 | 0.0055 | 0.0919 | allowed |
| 1.211 | V6 (Ge p 58% and Sr d 29%) | C1 (Sr d 44%, Sr s 18%, Ge p 13% and Ge s 12%) | 0.0145, 0.0117, 0.0050 | 0.0046 | 0.0037 | 0.0016 | weak |
| 1.242 | V2 (Ge p 59% and Sr d 31%) | C3 (Sr d 85%) | 0.0554, 0.1339, 0.0553 | 0.0181 | 0.0436 | 0.0180 | weak |

At Γ:

| ΔE (eV) | From | To | r² along x, y, z (Å²) | f along x | f along y | f along z | Kind |
| --- | --- | --- | --- | --- | --- | --- | --- |
| 0.403 | V1 (Ge p 59% and Sr d 31%) | C1 (Sr s 30%, Sr d 30% and Ge s 21%) | 0.0000, 1.8093, 0.0000 | 0.0000 | 0.1914 | 0.0000 | allowed |
| 0.627 | V2 (Ge p 66% and Sr d 23%) | C1 (Sr s 30%, Sr d 30% and Ge s 21%) | 0.0000, 25.9344, 0.0000 | 0.0000 | 4.2680 | 0.0000 | allowed |
| 0.654 | V3 (Ge p 55% and Sr d 35%) | C1 (Sr s 30%, Sr d 30% and Ge s 21%) | 22.6430, 0.0000, 0.0157 | 3.8868 | 0.0000 | 0.0027 | allowed |
| 0.669 | V1 (Ge p 59% and Sr d 31%) | C2 (Sr d 75%) | 0.0000, 0.0000, 0.0000 | 0.0000 | 0.0000 | 0.0000 | forbidden |
| 0.790 | V1 (Ge p 59% and Sr d 31%) | C3 (Sr d 89%) | 20.3073, 0.0000, 0.0164 | 4.2134 | 0.0000 | 0.0034 | allowed |
| 0.854 | V4 (Ge p 59%, Sr d 25% and Sr p 12%) | C1 (Sr s 30%, Sr d 30% and Ge s 21%) | 0.0141, 0.0000, 0.0249 | 0.0032 | 0.0000 | 0.0056 | weak |
| 0.891 | V5 (Ge p 60% and Sr d 32%) | C1 (Sr s 30%, Sr d 30% and Ge s 21%) | 4.5392, 0.0000, 0.0022 | 1.0618 | 0.0000 | 0.0005 | allowed |
| 0.893 | V2 (Ge p 66% and Sr d 23%) | C2 (Sr d 75%) | 0.0000, 0.0000, 0.0000 | 0.0000 | 0.0000 | 0.0000 | forbidden |
| 0.920 | V3 (Ge p 55% and Sr d 35%) | C2 (Sr d 75%) | 0.0000, 0.0000, 0.0000 | 0.0000 | 0.0000 | 0.0000 | forbidden |
| 1.014 | V2 (Ge p 66% and Sr d 23%) | C3 (Sr d 89%) | 0.0180, 0.0000, 0.0002 | 0.0048 | 0.0000 | 0.0001 | weak |
| 1.031 | V6 (Ge p 58% and Sr d 27%) | C1 (Sr s 30%, Sr d 30% and Ge s 21%) | 0.0000, 0.0001, 0.0000 | 0.0000 | 0.0000 | 0.0000 | forbidden |
| 1.041 | V3 (Ge p 55% and Sr d 35%) | C3 (Sr d 89%) | 0.0000, 1.3415, 0.0000 | 0.0000 | 0.3667 | 0.0000 | allowed |

The lowest transition, at Γ, goes from Ge p 59% and Sr d 31% to Sr s 30%, Sr d 30% and Ge s 21%. It is allowed, with f = 0.191 along y.

### The spectrum

These are rows of VASP's imaginary part, every 0.1 eV and then every 0.5, on the 5×4×3 mesh, from just under the gap, before any shift.

```
  frequency dependent IMAGINARY DIELECTRIC FUNCTION (independent particle, no local field effects) density-density
     E(ev)      X         Y         Z
    0.200000    0.000002    0.000000    0.000000
    0.300000    0.000000    0.000000    0.000000
    0.400000    0.000001    0.000000    0.000000
    0.500000    0.000403    0.000045    0.000126
    0.600000    0.020308    0.002372    0.007643
    0.700000    0.159877    0.032522    0.104136
    0.800000    0.886087    0.533430    0.397353
    0.900000    4.694282    2.677511    0.479704
    1.000000    8.734544    2.830073    0.864144
    1.100000   12.967538    2.161739    1.396628
    1.200000   13.312715    2.828283    2.073335
    1.300000    9.243684    3.192868    2.949119
    1.400000    8.455688    4.453891    4.372476
    1.500000   10.695820    8.087213    7.569076
    1.600000   11.946471   10.770949   12.210263
    1.700000   11.609099   11.154507   14.183051
    1.800000   12.771830   10.029719   15.016566
    1.900000   14.914094   10.728364   14.373939
    2.000000   13.529786   12.163042   12.782913
    2.100000   11.999696   12.588253   11.862581
    2.200000   11.095614   11.482193   10.015380
    2.300000    8.504962   10.518180    9.310479
    2.400000    7.496340   10.365238    8.862230
    2.500000    8.003810    9.689507    8.362900
    2.600000    8.160902    8.906979    8.319813
    2.700000    7.184647    8.428479    8.350359
    2.800000    6.652631    8.013562    7.721022
    2.900000    6.951794    6.770924    6.911123
    3.000000    8.523890    6.613835    6.900394
    3.100000    8.917249    6.946692    6.327592
    3.200000    7.672866    6.862649    6.406304
    3.300000    6.328547    6.732182    7.039210
    3.400000    6.013737    6.780041    7.425269
    3.500000    5.535178    6.308329    6.833605
    3.600000    5.018804    5.880913    6.274716
    3.700000    5.282163    6.116746    6.393897
    3.800000    5.422595    6.511827    6.360506
    3.900000    5.086940    6.233143    5.990465
    4.000000    4.803819    5.472360    5.334632
    4.100000    4.341041    4.877189    4.936326
    4.200000    4.148243    4.820947    4.572680
    4.300000    4.234738    4.882301    5.046387
    4.400000    4.089066    4.717909    5.590284
    4.500000    3.965201    4.649200    5.030256
    4.600000    3.474115    4.795598    4.672825
    4.700000    3.122849    4.828935    4.981343
    4.800000    3.165228    4.691088    4.864732
    4.900000    3.283286    4.491854    4.720025
    5.000000    3.368692    4.330877    4.496104
    5.100000    3.427258    4.534076    4.088914
    5.200000    3.100788    4.928051    3.934066
    5.300000    2.820121    4.298615    3.897662
    5.400000    2.808354    3.483881    3.972142
    5.500000    2.850491    3.765465    3.872899
    5.600000    2.780143    4.125465    3.856908
    5.700000    2.756992    4.013070    3.844337
    5.800000    2.734439    3.746998    3.854465
    5.900000    2.835893    3.641986    3.733901
    6.000000    2.711912    3.484033    3.414853
    6.100000    2.643759    3.416687    3.036198
    6.200000    2.431028    3.461194    2.881391
    6.300000    2.203562    3.362143    2.842664
    6.400000    2.207697    3.191293    2.631965
    6.500000    2.248446    2.925909    2.494359
    6.600000    2.393154    2.772160    2.227974
    6.700000    2.301415    2.811153    1.956181
    6.800000    1.977040    2.752142    1.799879
    6.900000    1.879581    2.592344    1.770128
    7.000000    1.766557    2.459390    1.621470
    7.100000    1.787269    2.196268    1.674928
    7.200000    1.785790    1.986156    1.697924
    7.300000    1.940710    2.056882    1.663891
    7.400000    2.081011    2.108132    1.566389
    7.500000    2.048396    2.076049    1.486560
    7.600000    1.927484    2.039969    1.555510
    7.700000    1.842376    2.009351    1.711514
    7.800000    1.806488    1.905444    1.845882
    7.900000    1.948892    1.831236    1.779980
    8.000000    1.986215    1.726404    1.713868
    8.100000    2.007048    1.606721    1.629953
    8.200000    2.034614    1.593088    1.610325
    8.300000    2.084659    1.623575    1.738180
    8.400000    2.073813    1.690529    1.837172
    8.500000    2.100097    1.684629    2.058269
    8.600000    2.051057    1.584117    2.133953
    8.700000    2.037576    1.757168    1.994071
    8.800000    2.029026    1.954148    2.071155
    8.900000    1.845340    1.824940    2.225906
    9.000000    1.754813    1.747232    2.462161
    9.100000    1.846707    1.707094    2.467050
    9.200000    1.806169    1.757432    2.340318
    9.300000    1.787226    2.025643    2.396311
    9.400000    1.771041    2.189962    2.455627
    9.500000    1.648206    2.166039    2.200352
    9.600000    1.593055    2.119203    1.881048
    9.700000    1.726324    2.037138    1.780097
    9.800000    1.852406    1.951079    1.772860
    9.900000    1.794855    1.910313    1.652846
   10.000000    1.776759    1.925013    1.727013
   10.100000    1.905955    1.809717    1.894086
   10.200000    1.854559    1.782009    1.908082
   10.300000    1.756881    1.876008    1.856266
   10.400000    1.718685    1.967652    1.830775
   10.500000    1.602529    1.838130    1.841588
   11.000000    1.375954    1.470375    1.744619
   11.500000    1.098269    1.092294    1.215079
   12.000000    0.879017    0.821179    1.181666
   12.500000    0.785338    0.762095    0.813492
   13.000000    0.830542    0.634172    0.599323
   13.500000    0.928758    0.614951    0.568114
   14.000000    0.870567    0.671757    0.560354
   14.500000    0.675335    0.707895    0.616924
   15.000000    0.578595    0.585850    0.603836
   15.500000    0.570516    0.483328    0.552677
   16.000000    0.474257    0.443224    0.543634
   16.500000    0.455786    0.410152    0.503200
   17.000000    0.422527    0.273125    0.335908
   17.500000    0.351566    0.250346    0.258802
   18.000000    0.326885    0.234355    0.210150
   18.500000    0.224940    0.196149    0.222171
```

Every transition under 30 eV was moved up by the 0.135 eV that brings the gap to HSE06's, with its dipole kept, and ε₁ was found again. That takes the mean static permittivity from 11.00 to 10.44, with principal values from 9.76 to 11.69.

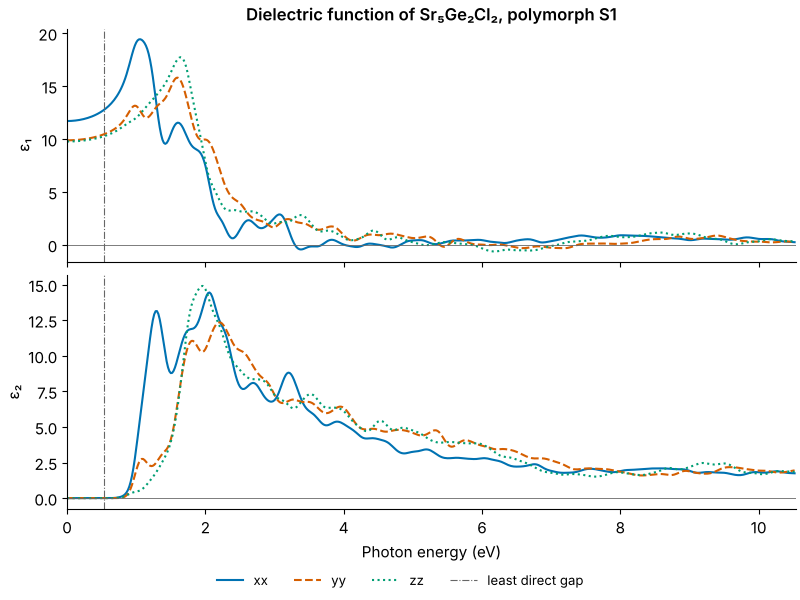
The real (top) and imaginary (bottom) diagonal parts of the dielectric tensor from independent transitions in r²SCAN+rVV10, moved up by 0.13 eV to HSE06's gap, smoothed by 0.05 eV.

The table gives the tensor that results, in the axes above, each value as a mean over 0.02 eV. The complex index is n + ik = √ε, the absorption coefficient is α = 4πk/λ, and the reflectance face on is |(√ε − 1)/(√ε + 1)|². In the table n, k and α are those of the mean of the tensor's diagonal, and R is the mean over its three principal polarisations.

| Energy (eV) | ε₁ xx | ε₁ yy | ε₁ zz | ε₁ xz | ε₂ xx | ε₂ yy | ε₂ zz | ε₂ xz | n | k | α (1/µm) | R (%) |
| --- | --- | --- | --- | --- | --- | --- | --- | --- | --- | --- | --- | --- |
| 0.0 | 11.69 | 9.87 | 9.76 | 0.05 | 0.00 | 0.00 | 0.00 | 0.00 | 3.231 | 0.000 | 0.00 | 27.7 |
| 0.1 | 11.72 | 9.89 | 9.77 | 0.05 | 0.00 | 0.00 | 0.00 | 0.00 | 3.234 | 0.000 | 0.00 | 27.8 |
| 0.2 | 11.81 | 9.94 | 9.82 | 0.05 | 0.00 | 0.00 | 0.00 | 0.00 | 3.244 | 0.000 | 0.00 | 27.9 |
| 0.3 | 11.98 | 10.03 | 9.90 | 0.05 | 0.00 | 0.00 | 0.00 | 0.00 | 3.261 | 0.000 | 0.00 | 28.1 |
| 0.4 | 12.23 | 10.17 | 10.02 | 0.06 | 0.00 | 0.00 | 0.00 | 0.00 | 3.287 | 0.000 | 0.00 | 28.4 |
| 0.5 | 12.58 | 10.35 | 10.18 | 0.06 | 0.00 | 0.00 | 0.00 | 0.00 | 3.322 | 0.000 | 0.00 | 28.8 |
| 0.6 | 13.08 | 10.61 | 10.40 | 0.07 | 0.00 | 0.00 | 0.00 | 0.00 | 3.371 | 0.000 | 0.00 | 29.3 |
| 0.7 | 13.81 | 10.98 | 10.69 | 0.08 | 0.01 | 0.00 | 0.00 | 0.00 | 3.439 | 0.001 | 0.00 | 30.1 |
| 0.8 | 14.93 | 11.54 | 11.12 | 0.10 | 0.10 | 0.02 | 0.05 | 0.00 | 3.540 | 0.008 | 0.07 | 31.1 |
| 0.9 | 16.90 | 12.58 | 11.60 | 0.14 | 0.51 | 0.27 | 0.30 | 0.01 | 3.701 | 0.049 | 0.44 | 32.8 |
| 1.0 | 19.54 | 13.47 | 11.93 | 0.20 | 3.32 | 2.04 | 0.46 | 0.07 | 3.878 | 0.250 | 2.54 | 34.5 |
| 1.1 | 19.30 | 11.95 | 12.73 | 0.20 | 7.29 | 3.00 | 0.62 | 0.17 | 3.858 | 0.471 | 5.26 | 34.8 |
| 1.2 | 18.02 | 12.11 | 13.44 | 0.13 | 11.43 | 2.10 | 1.23 | 0.30 | 3.864 | 0.637 | 7.74 | 35.7 |
| 1.3 | 12.71 | 13.19 | 14.20 | -0.06 | 13.89 | 2.51 | 1.87 | 0.34 | 3.745 | 0.813 | 10.71 | 36.5 |
| 1.4 | 8.90 | 13.53 | 14.98 | -0.20 | 10.62 | 3.28 | 2.74 | 0.20 | 3.614 | 0.768 | 10.89 | 35.5 |
| 1.5 | 10.53 | 14.94 | 16.24 | -0.15 | 8.28 | 3.77 | 3.72 | 0.09 | 3.793 | 0.693 | 10.53 | 35.9 |
| 1.6 | 11.83 | 16.14 | 17.70 | -0.13 | 9.78 | 6.70 | 6.29 | 0.08 | 4.015 | 0.945 | 15.33 | 38.7 |
| 1.7 | 10.80 | 14.68 | 17.78 | -0.16 | 11.67 | 9.97 | 10.46 | 0.07 | 4.023 | 1.330 | 22.91 | 40.6 |
| 1.8 | 9.18 | 11.81 | 14.18 | -0.18 | 11.85 | 11.34 | 13.94 | -0.02 | 3.793 | 1.631 | 29.76 | 40.8 |
| 1.9 | 9.01 | 9.75 | 11.31 | -0.10 | 12.21 | 10.42 | 14.65 | -0.09 | 3.605 | 1.724 | 33.20 | 40.2 |
| 2.0 | 7.87 | 10.12 | 7.58 | 0.00 | 14.17 | 10.23 | 15.02 | -0.03 | 3.477 | 1.889 | 38.29 | 41.2 |
| 2.1 | 3.97 | 9.31 | 5.51 | -0.05 | 14.51 | 11.80 | 13.07 | 0.01 | 3.226 | 2.034 | 43.30 | 41.8 |
| 2.2 | 2.66 | 7.25 | 4.27 | -0.04 | 12.24 | 12.53 | 12.30 | -0.02 | 2.996 | 2.062 | 45.97 | 41.1 |
| 2.3 | 1.36 | 5.23 | 3.13 | -0.04 | 11.70 | 11.88 | 10.59 | 0.02 | 2.746 | 2.074 | 48.35 | 40.4 |
| 2.4 | 0.33 | 4.31 | 3.34 | -0.06 | 9.26 | 10.78 | 9.46 | -0.02 | 2.535 | 1.940 | 47.19 | 38.2 |
| 2.5 | 1.43 | 4.04 | 3.13 | -0.02 | 7.59 | 10.34 | 9.06 | -0.02 | 2.480 | 1.813 | 45.95 | 35.7 |
| 2.6 | 2.47 | 3.00 | 3.14 | -0.04 | 7.76 | 10.09 | 8.43 | 0.01 | 2.458 | 1.782 | 46.95 | 34.9 |
| 2.7 | 2.06 | 2.45 | 3.17 | -0.07 | 8.25 | 9.16 | 8.33 | -0.02 | 2.399 | 1.789 | 48.94 | 35.0 |
| 2.8 | 1.42 | 2.27 | 2.83 | -0.04 | 7.52 | 8.48 | 8.35 | -0.06 | 2.300 | 1.765 | 50.09 | 34.4 |
| 2.9 | 1.83 | 1.95 | 2.15 | 0.00 | 6.80 | 8.25 | 8.06 | -0.05 | 2.228 | 1.728 | 50.80 | 33.5 |
| 3.0 | 2.56 | 1.50 | 1.94 | 0.03 | 6.72 | 7.18 | 7.14 | -0.03 | 2.156 | 1.627 | 49.47 | 31.6 |
| 3.1 | 3.10 | 2.21 | 2.24 | 0.04 | 7.90 | 6.59 | 6.93 | 0.03 | 2.246 | 1.590 | 49.95 | 31.2 |
| 3.2 | 1.47 | 2.51 | 2.00 | -0.01 | 9.10 | 6.83 | 6.53 | 0.07 | 2.207 | 1.696 | 55.01 | 32.7 |
| 3.3 | -0.25 | 2.15 | 2.67 | -0.07 | 8.14 | 6.96 | 6.20 | 0.06 | 2.096 | 1.694 | 56.66 | 32.9 |
| 3.4 | -0.52 | 2.06 | 2.86 | -0.10 | 6.67 | 6.70 | 6.87 | -0.01 | 2.046 | 1.649 | 56.82 | 32.6 |
| 3.5 | -0.12 | 1.85 | 2.29 | -0.07 | 6.08 | 6.81 | 7.39 | -0.05 | 2.029 | 1.666 | 59.12 | 32.6 |
| 3.6 | -0.22 | 1.40 | 1.34 | -0.02 | 5.77 | 6.49 | 7.12 | -0.05 | 1.917 | 1.684 | 61.45 | 32.8 |
| 3.7 | 0.01 | 1.45 | 1.24 | -0.02 | 5.10 | 5.97 | 6.36 | -0.01 | 1.841 | 1.578 | 59.18 | 30.6 |
| 3.8 | 0.54 | 1.78 | 1.38 | -0.04 | 5.14 | 5.98 | 6.35 | -0.03 | 1.896 | 1.536 | 59.16 | 29.6 |
| 3.9 | 0.34 | 1.63 | 1.09 | -0.02 | 5.44 | 6.40 | 6.36 | -0.03 | 1.894 | 1.602 | 63.31 | 30.9 |
| 4.0 | -0.02 | 0.86 | 0.63 | -0.03 | 5.21 | 6.43 | 6.17 | -0.04 | 1.796 | 1.653 | 67.03 | 32.0 |
| 4.1 | -0.13 | 0.35 | 0.37 | -0.01 | 4.89 | 5.76 | 5.54 | -0.04 | 1.672 | 1.614 | 67.05 | 31.4 |
| 4.2 | -0.27 | 0.45 | 0.52 | 0.00 | 4.53 | 5.03 | 5.09 | -0.03 | 1.600 | 1.526 | 64.95 | 29.7 |
| 4.3 | 0.02 | 0.87 | 0.77 | 0.00 | 4.13 | 4.78 | 4.67 | -0.02 | 1.599 | 1.416 | 61.72 | 27.2 |
| 4.4 | 0.13 | 1.00 | 1.41 | -0.02 | 4.24 | 4.89 | 4.78 | -0.01 | 1.668 | 1.391 | 62.02 | 26.6 |
| 4.5 | 0.00 | 0.87 | 1.20 | -0.02 | 4.14 | 4.81 | 5.52 | -0.04 | 1.668 | 1.446 | 65.96 | 27.9 |
| 4.6 | -0.10 | 0.98 | 0.43 | 0.00 | 4.03 | 4.62 | 5.29 | -0.03 | 1.597 | 1.455 | 67.84 | 28.1 |
| 4.7 | -0.33 | 1.08 | 0.58 | -0.01 | 3.67 | 4.75 | 4.68 | -0.02 | 1.554 | 1.405 | 66.92 | 27.4 |
| 4.8 | -0.09 | 0.92 | 0.76 | -0.01 | 3.19 | 4.81 | 4.93 | -0.05 | 1.561 | 1.381 | 67.18 | 26.6 |
| 4.9 | 0.31 | 0.75 | 0.41 | 0.01 | 3.11 | 4.74 | 4.94 | -0.04 | 1.547 | 1.379 | 68.47 | 26.1 |
| 5.0 | 0.41 | 0.61 | 0.23 | 0.01 | 3.28 | 4.59 | 4.74 | -0.03 | 1.523 | 1.380 | 69.94 | 26.2 |
| 5.1 | 0.47 | 0.66 | 0.05 | 0.01 | 3.29 | 4.37 | 4.60 | -0.04 | 1.499 | 1.362 | 70.42 | 25.9 |
| 5.2 | 0.31 | 0.82 | -0.07 | 0.02 | 3.48 | 4.44 | 4.22 | -0.03 | 1.485 | 1.362 | 71.80 | 26.2 |
| 5.3 | 0.03 | 0.61 | 0.06 | 0.02 | 3.23 | 4.82 | 3.97 | -0.03 | 1.457 | 1.375 | 73.88 | 26.6 |
| 5.4 | 0.10 | -0.18 | 0.22 | 0.02 | 2.88 | 4.62 | 3.86 | -0.02 | 1.386 | 1.368 | 74.85 | 26.5 |
| 5.5 | 0.33 | -0.17 | 0.26 | 0.02 | 2.78 | 3.67 | 3.96 | -0.01 | 1.344 | 1.291 | 71.99 | 24.8 |
| 5.6 | 0.42 | 0.54 | 0.15 | 0.00 | 2.84 | 3.59 | 3.92 | -0.02 | 1.385 | 1.245 | 70.68 | 23.4 |
| 5.7 | 0.38 | 0.55 | 0.10 | 0.02 | 2.82 | 4.04 | 3.88 | -0.02 | 1.404 | 1.275 | 73.64 | 24.1 |
| 5.8 | 0.42 | 0.19 | 0.04 | 0.01 | 2.76 | 4.08 | 3.83 | -0.01 | 1.375 | 1.294 | 76.08 | 24.6 |
| 5.9 | 0.45 | 0.01 | -0.07 | 0.01 | 2.72 | 3.84 | 3.85 | -0.02 | 1.343 | 1.292 | 77.29 | 24.7 |
| 6.0 | 0.47 | 0.02 | -0.35 | 0.01 | 2.81 | 3.67 | 3.81 | -0.01 | 1.319 | 1.302 | 79.16 | 25.2 |
| 6.1 | 0.28 | -0.06 | -0.58 | 0.02 | 2.77 | 3.58 | 3.53 | -0.03 | 1.260 | 1.306 | 80.77 | 25.9 |
| 6.2 | 0.26 | 0.03 | -0.67 | 0.04 | 2.65 | 3.39 | 3.16 | -0.01 | 1.213 | 1.264 | 79.41 | 25.4 |
| 6.3 | 0.14 | 0.00 | -0.49 | 0.02 | 2.53 | 3.48 | 2.88 | 0.01 | 1.193 | 1.242 | 79.31 | 24.9 |
| 6.4 | 0.22 | -0.13 | -0.45 | 0.01 | 2.25 | 3.40 | 2.88 | -0.01 | 1.167 | 1.218 | 79.03 | 24.3 |
| 6.5 | 0.40 | -0.28 | -0.54 | 0.02 | 2.20 | 3.27 | 2.70 | 0.00 | 1.138 | 1.198 | 78.89 | 24.1 |
| 6.6 | 0.49 | -0.34 | -0.52 | 0.02 | 2.23 | 3.01 | 2.54 | -0.01 | 1.113 | 1.165 | 77.94 | 23.6 |
| 6.7 | 0.54 | -0.25 | -0.56 | 0.03 | 2.34 | 2.81 | 2.34 | 0.01 | 1.097 | 1.137 | 77.23 | 23.4 |
| 6.8 | 0.29 | -0.12 | -0.49 | 0.01 | 2.41 | 2.78 | 2.05 | 0.02 | 1.075 | 1.123 | 77.42 | 23.3 |
| 6.9 | 0.19 | -0.21 | -0.29 | 0.01 | 2.05 | 2.80 | 1.83 | 0.00 | 1.032 | 1.080 | 75.54 | 22.2 |
| 7.0 | 0.35 | -0.30 | -0.10 | 0.01 | 1.92 | 2.65 | 1.80 | 0.01 | 1.026 | 1.034 | 73.37 | 20.6 |
| 7.1 | 0.45 | -0.31 | -0.02 | 0.00 | 1.79 | 2.50 | 1.68 | 0.01 | 1.008 | 0.987 | 71.01 | 19.4 |
| 7.2 | 0.63 | -0.36 | 0.22 | 0.00 | 1.77 | 2.31 | 1.63 | 0.00 | 1.020 | 0.935 | 68.21 | 17.8 |
| 7.3 | 0.74 | -0.20 | 0.29 | 0.01 | 1.79 | 2.03 | 1.71 | 0.00 | 1.033 | 0.891 | 65.89 | 16.6 |
| 7.4 | 0.89 | 0.05 | 0.33 | 0.01 | 1.87 | 2.02 | 1.67 | 0.00 | 1.077 | 0.860 | 64.52 | 15.2 |
| 7.5 | 0.85 | 0.11 | 0.37 | 0.01 | 2.05 | 2.09 | 1.61 | 0.01 | 1.097 | 0.873 | 66.36 | 15.3 |
| 7.6 | 0.73 | 0.10 | 0.50 | 0.00 | 2.07 | 2.08 | 1.50 | 0.01 | 1.090 | 0.863 | 66.51 | 14.9 |
| 7.7 | 0.65 | 0.12 | 0.71 | 0.00 | 1.97 | 2.04 | 1.52 | 0.01 | 1.096 | 0.842 | 65.72 | 14.2 |
| 7.8 | 0.68 | 0.11 | 0.85 | -0.01 | 1.87 | 2.04 | 1.64 | 0.01 | 1.113 | 0.832 | 65.81 | 14.0 |
| 7.9 | 0.80 | 0.07 | 0.83 | -0.01 | 1.80 | 1.95 | 1.82 | 0.00 | 1.119 | 0.829 | 66.39 | 14.0 |
| 8.0 | 0.92 | 0.10 | 0.71 | 0.00 | 1.90 | 1.85 | 1.81 | 0.00 | 1.122 | 0.827 | 67.09 | 14.0 |
| 8.1 | 0.87 | 0.13 | 0.71 | 0.00 | 1.98 | 1.77 | 1.74 | 0.00 | 1.114 | 0.821 | 67.44 | 13.9 |
| 8.2 | 0.86 | 0.20 | 0.75 | 0.00 | 1.99 | 1.64 | 1.66 | 0.01 | 1.110 | 0.793 | 65.92 | 13.1 |
| 8.3 | 0.84 | 0.35 | 0.89 | -0.01 | 2.03 | 1.58 | 1.60 | 0.01 | 1.133 | 0.767 | 64.55 | 12.1 |
| 8.4 | 0.82 | 0.48 | 1.06 | -0.01 | 2.07 | 1.61 | 1.68 | 0.01 | 1.170 | 0.763 | 64.92 | 11.8 |
| 8.5 | 0.74 | 0.54 | 1.11 | -0.01 | 2.09 | 1.67 | 1.81 | 0.01 | 1.187 | 0.782 | 67.39 | 12.2 |
| 8.6 | 0.71 | 0.53 | 1.19 | -0.02 | 2.09 | 1.71 | 1.96 | 0.01 | 1.203 | 0.799 | 69.61 | 12.7 |
| 8.7 | 0.62 | 0.55 | 1.01 | -0.02 | 2.07 | 1.61 | 2.16 | 0.00 | 1.184 | 0.823 | 72.53 | 13.2 |
| 8.8 | 0.60 | 0.78 | 0.89 | -0.01 | 2.03 | 1.65 | 2.02 | 0.00 | 1.184 | 0.803 | 71.62 | 12.6 |
| 8.9 | 0.53 | 0.75 | 1.03 | -0.01 | 2.04 | 1.93 | 2.02 | 0.00 | 1.206 | 0.827 | 74.59 | 13.2 |
| 9.0 | 0.40 | 0.54 | 1.08 | -0.02 | 1.93 | 1.89 | 2.18 | -0.01 | 1.179 | 0.848 | 77.34 | 14.1 |
| 9.1 | 0.50 | 0.56 | 1.01 | -0.02 | 1.75 | 1.76 | 2.38 | -0.02 | 1.177 | 0.834 | 76.91 | 13.6 |
| 9.2 | 0.60 | 0.63 | 0.75 | 0.00 | 1.82 | 1.71 | 2.50 | -0.03 | 1.178 | 0.853 | 79.56 | 13.8 |
| 9.3 | 0.53 | 0.78 | 0.58 | 0.00 | 1.83 | 1.72 | 2.37 | -0.02 | 1.163 | 0.850 | 80.08 | 13.8 |
| 9.4 | 0.53 | 0.90 | 0.57 | 0.01 | 1.79 | 1.93 | 2.35 | -0.02 | 1.183 | 0.854 | 81.40 | 14.0 |
| 9.5 | 0.50 | 0.76 | 0.40 | 0.01 | 1.80 | 2.16 | 2.47 | -0.02 | 1.176 | 0.911 | 87.74 | 15.5 |
| 9.6 | 0.46 | 0.56 | 0.09 | 0.02 | 1.69 | 2.18 | 2.32 | -0.01 | 1.110 | 0.928 | 90.34 | 16.5 |
| 9.7 | 0.55 | 0.42 | 0.02 | 0.01 | 1.60 | 2.15 | 1.98 | -0.01 | 1.064 | 0.896 | 88.11 | 16.0 |
| 9.8 | 0.71 | 0.34 | 0.19 | 0.02 | 1.65 | 2.05 | 1.78 | 0.00 | 1.069 | 0.854 | 84.86 | 14.8 |
| 9.9 | 0.67 | 0.29 | 0.28 | 0.01 | 1.83 | 1.99 | 1.79 | 0.00 | 1.079 | 0.867 | 87.02 | 15.1 |
| 10.0 | 0.53 | 0.30 | 0.30 | 0.01 | 1.82 | 1.92 | 1.70 | 0.00 | 1.056 | 0.858 | 87.00 | 15.0 |
| 10.1 | 0.54 | 0.26 | 0.49 | 0.01 | 1.77 | 1.94 | 1.66 | 0.01 | 1.066 | 0.840 | 86.01 | 14.3 |
| 10.2 | 0.54 | 0.21 | 0.53 | 0.00 | 1.87 | 1.84 | 1.86 | 0.01 | 1.079 | 0.859 | 88.82 | 14.8 |
| 10.3 | 0.35 | 0.27 | 0.42 | -0.01 | 1.89 | 1.78 | 1.91 | 0.01 | 1.058 | 0.879 | 91.72 | 15.5 |
| 10.4 | 0.29 | 0.33 | 0.34 | -0.01 | 1.76 | 1.84 | 1.88 | 0.00 | 1.043 | 0.876 | 92.33 | 15.6 |
| 10.5 | 0.24 | 0.24 | 0.33 | -0.01 | 1.75 | 1.96 | 1.84 | 0.00 | 1.034 | 0.894 | 95.10 | 16.2 |
| 11.0 | 0.18 | -0.22 | 0.07 | 0.00 | 1.48 | 1.73 | 1.94 | -0.01 | 0.929 | 0.924 | 102.97 | 18.8 |
| 11.5 | 0.21 | -0.11 | -0.11 | 0.01 | 1.15 | 1.16 | 1.37 | -0.01 | 0.781 | 0.785 | 91.50 | 17.6 |
| 12.0 | 0.28 | -0.02 | -0.01 | 0.01 | 0.93 | 0.85 | 1.19 | 0.00 | 0.735 | 0.675 | 82.14 | 15.4 |
| 12.5 | 0.50 | 0.24 | -0.06 | 0.01 | 0.76 | 0.75 | 0.91 | 0.00 | 0.728 | 0.554 | 70.18 | 12.2 |
| 13.0 | 0.66 | 0.35 | 0.17 | 0.01 | 0.78 | 0.62 | 0.63 | 0.00 | 0.768 | 0.441 | 58.15 | 8.5 |
| 13.5 | 0.64 | 0.52 | 0.40 | 0.00 | 1.06 | 0.63 | 0.56 | 0.01 | 0.845 | 0.442 | 60.50 | 6.4 |
| 14.0 | 0.62 | 0.60 | 0.56 | 0.00 | 0.84 | 0.71 | 0.56 | 0.01 | 0.869 | 0.406 | 57.54 | 5.0 |
| 14.5 | 0.50 | 0.57 | 0.62 | 0.00 | 0.78 | 0.76 | 0.60 | 0.01 | 0.858 | 0.415 | 60.94 | 5.3 |
| 15.0 | 0.53 | 0.48 | 0.69 | 0.00 | 0.67 | 0.65 | 0.51 | 0.00 | 0.839 | 0.365 | 55.52 | 4.7 |
| 15.5 | 0.69 | 0.58 | 0.71 | 0.00 | 0.58 | 0.47 | 0.52 | 0.00 | 0.866 | 0.302 | 47.39 | 3.1 |
| 16.0 | 0.69 | 0.66 | 0.71 | 0.00 | 0.50 | 0.46 | 0.57 | 0.00 | 0.876 | 0.289 | 46.94 | 2.8 |
| 16.5 | 0.81 | 0.70 | 0.72 | 0.00 | 0.46 | 0.43 | 0.51 | 0.00 | 0.901 | 0.258 | 43.19 | 2.1 |
| 17.0 | 0.91 | 0.75 | 0.73 | 0.00 | 0.43 | 0.32 | 0.36 | 0.00 | 0.914 | 0.204 | 35.20 | 1.4 |
| 17.5 | 0.91 | 0.88 | 0.85 | 0.00 | 0.39 | 0.27 | 0.28 | 0.00 | 0.951 | 0.164 | 29.10 | 0.8 |
| 18.0 | 1.01 | 1.03 | 1.02 | 0.00 | 0.33 | 0.22 | 0.21 | 0.00 | 1.017 | 0.125 | 22.82 | 0.4 |
| 18.5 | 1.15 | 1.17 | 1.19 | 0.00 | 0.26 | 0.22 | 0.23 | 0.00 | 1.087 | 0.109 | 20.43 | 0.4 |

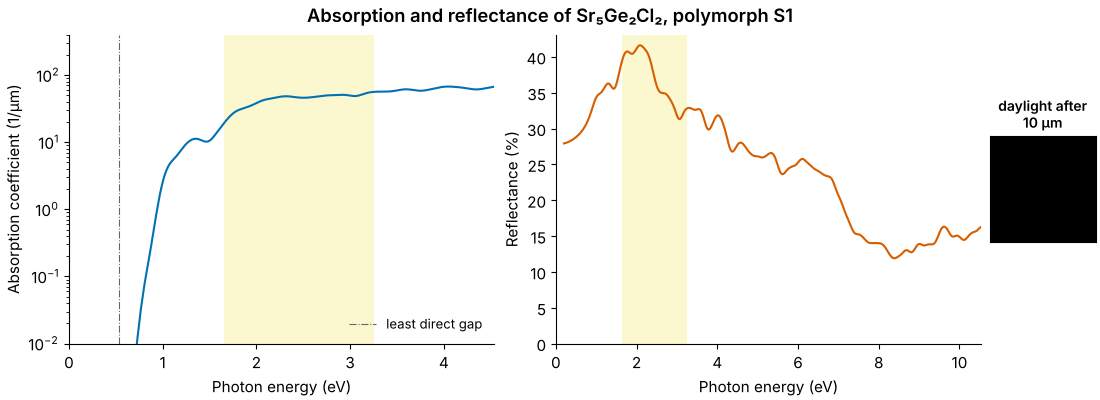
The absorption coefficient of the mean permittivity (left), and the reflectance face on as a mean over polarisations, smoothed by 0.05 eV (middle), moved up by 0.13 eV to HSE06's gap. Yellow marks the visible range. The square is the colour of daylight after 10 µm of the crystal, with no loss to reflection.

Daylight that has passed 10 µm of the crystal has the CIELAB coordinates L* 0, a* 0, b* 0, which is black. With no shift it has L* 0, a* 0, b* 0, which is black. Daylight and the eye are the CIE's standards, D65 and the observer of 1931.

These are the most prominent peaks of the mean ε₂ between bands below 11 eV, after smoothing by 0.1 eV. The shares are those of the transitions within 0.25 eV of each, by the shells on which they start and end.

| Energy (eV) | ε₂ | Largest shares |
| --- | --- | --- |
| 2.04 | 12.89 | Ge p → Sr d 44% and Sr d → Sr d 23% |

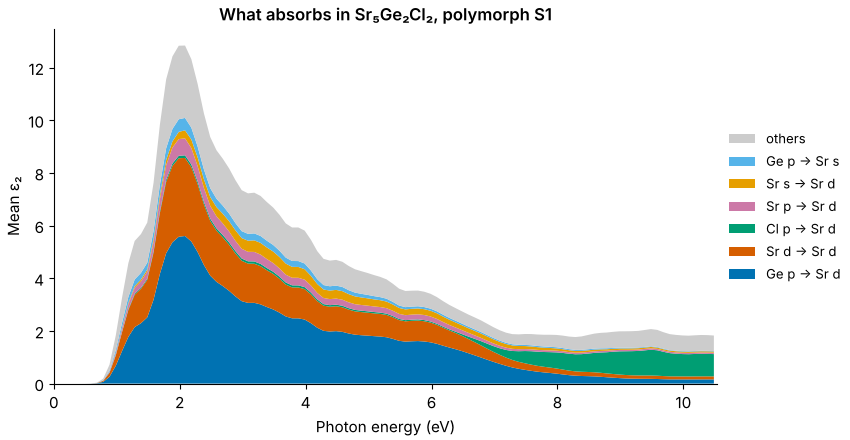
The mean ε₂, moved up by 0.13 eV to HSE06's gap, smoothed by 0.1 eV and split by the shells on which its transitions start and end. The shares are those at the coarser mesh's points, by the states' weights in the atoms' spheres.

### Energy loss and films

A fast electron loses energy in proportion to −Im(1/ε), which peaks at a plasmon, where ε₁ passes through zero. A peak at which ε₁ stays far from zero comes from transitions between bands, and the main plasmon can lie above the range shown. Local fields, which are left out, move such peaks, and transitions above 30 eV count here only by their static part.

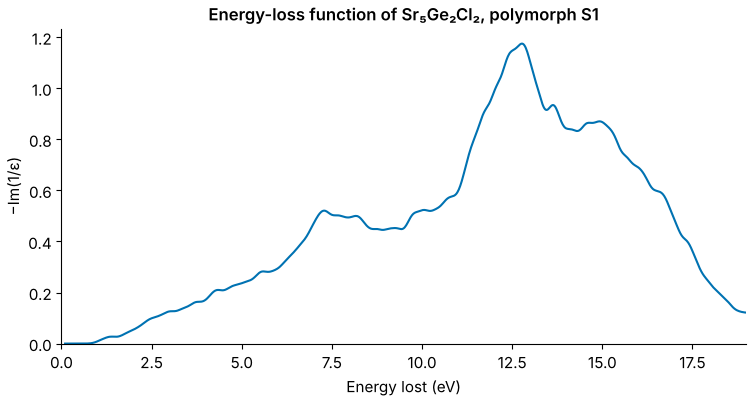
The loss function of the mean permittivity, as fast electrons would see it at small angles, moved up by 0.13 eV to HSE06's gap, smoothed by 0.1 eV.

| Peak (eV) | −Im(1/ε) | ε₁ there | ε₂ there |
| --- | --- | --- | --- |
| 12.78 | 1.18 | 0.28 | 0.73 |

A free-standing film of thickness d passes the share |(1 − r²) e^(iδ) / (1 − r² e^(2iδ))|² of the light, with r = (√ε − 1)/(√ε + 1) and δ = 2π √ε d/λ. The table gives it in %, for the mean permittivity.

| Wavelength (nm) | 50 nm | 200 nm | 1000 nm |
| --- | --- | --- | --- |
| 193 | 2.3 | 0.0 | 0.0 |
| 248 | 3.0 | 0.0 | 0.0 |
| 355 | 4.1 | 0.0 | 0.0 |
| 405 | 6.2 | 0.0 | 0.0 |
| 486 | 6.1 | 0.0 | 0.0 |
| 589 | 5.2 | 0.0 | 0.0 |
| 656 | 7.5 | 0.1 | 0.0 |
| 1064 | 20.9 | 9.4 | 0.1 |
| 1550 | 46.4 | 82.3 | 27.3 |
| 2500 | 72.8 | 30.7 | 36.1 |

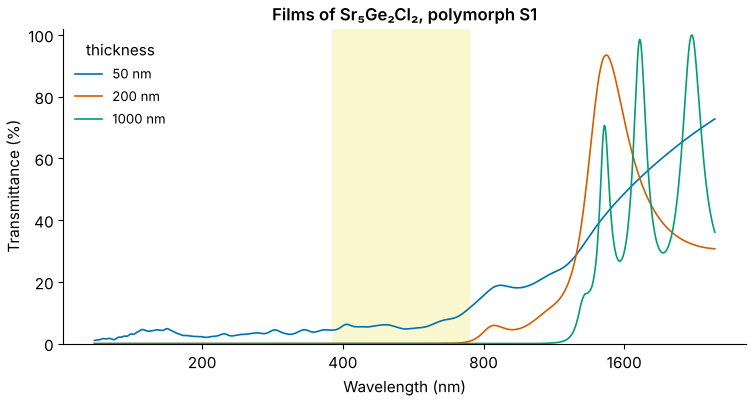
The transmittance of free-standing films of fine grains, with their interference fringes, moved up by 0.13 eV to HSE06's gap. Yellow marks the visible range.

### Refractive index

Under the gap the principal indices are the roots of the tensor's eigenvalues, and the birefringence is the greatest less the least. The lattice's part, which lowers the index in the infrared, is left out.

| Wavelength (nm) | Least | Middle | Greatest | Mean | Birefringence |
| --- | --- | --- | --- | --- | --- |
| 5000 | 3.139 | 3.159 | 3.447 | 3.248 | 0.309 |

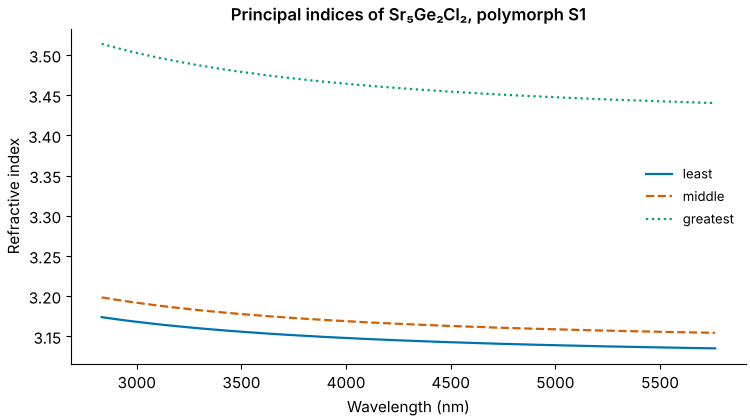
The three principal refractive indices where the crystal doesn't absorb by direct transitions, moved up by 0.13 eV to HSE06's gap. The lattice's part is left out.

### Excitons

The band structure's run gave the edges' curvatures along x, y and z, as inverse masses in units of the free electron's: 5.564, 0.987, 1.228 for holes and 5.396, 4.987, 2.100 for electrons. Their means are 2.593 and 4.161, so the reduced mass is μ = 1/(2.593 + 4.161) = 0.148. With the electronic permittivity ε = 10.44, the hydrogen model binds an exciton by 13.606 eV × μ/ε² = 18 meV, at a radius of 0.529 Å × ε/μ = 37.3 Å. The model leaves out the masses' anisotropy, and the lattice's own screening, which would lower the binding. kT at 300 K is 25.9 meV.

### As a solar absorber

A film of thickness d with a mirror behind it absorbs the share 1 − exp(−2αd) of each energy in the standard spectrum AM1.5G (ASTM G173, 1000 W/m²), which gives its short-circuit current J. Its dark current is taken as the emission of a perfect absorber with its gap of 0.5378 eV, without spin–orbit coupling, at 300 K: J₀ = 2πq (kT)³ (x² + 2x + 2) exp(−x)/(h³c²) = 1.20e-04 mA/cm², with q the electron's charge and x the gap over kT. So a weak edge lowers the current, and isn't allowed to raise the open-circuit voltage, V = kT ln(J/J₀ + 1)/q. The efficiency is the greatest power on the diode's curve, J × V × the fill factor, over the sunlight's. All the sunlight above the gap would give 65.5 mA/cm² and 16.6%, which is Shockley and Queisser's limit. Defects, reflection and transport are left out.

| Thickness (nm) | J (mA/cm²) | Share of the light above the gap (%) | V (V) | Fill factor | Efficiency (%) |
| --- | --- | --- | --- | --- | --- |
| 50 | 37.85 | 58 | 0.327 | 0.737 | 9.1 |
| 100 | 44.39 | 68 | 0.331 | 0.739 | 10.9 |
| 200 | 48.65 | 74 | 0.334 | 0.740 | 12.0 |
| 500 | 51.43 | 79 | 0.335 | 0.741 | 12.8 |
| 1000 | 52.58 | 80 | 0.336 | 0.741 | 13.1 |
| 2000 | 53.49 | 82 | 0.336 | 0.742 | 13.3 |
| 5000 | 55.00 | 84 | 0.337 | 0.742 | 13.7 |

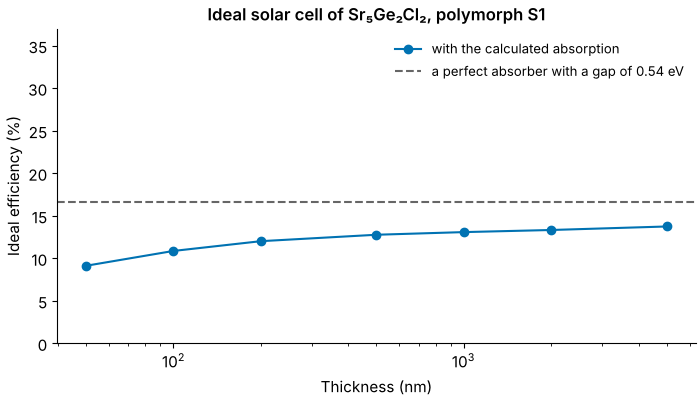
An ideal solar cell's efficiency against the film's thickness, with two passes of the light and a perfect absorber's dark current.

### Error bars

Each value was found again from the coarser mesh's spectrum, and with the gap raised by its own error bar. Its error bar is the root of the sum of the two changes' squares. That covers the sampling of the Brillouin zone alone. The last column has each value with r²SCAN+rVV10's own gap, and so shows how much it hangs on the functional. Neither covers excitons, local fields or the lattice's motion.

|  | Finer mesh | Coarser mesh | Gap raised by its error bar | ± | With no shift |
| --- | --- | --- | --- | --- | --- |
| Mean electronic permittivity after the shift | 10.437 | 10.274 | 10.385 | 0.171 | 10.995 |
| Least principal permittivity | 9.755 | 9.769 | 9.711 | 0.046 | 10.218 |
| Greatest principal permittivity | 11.689 | 11.248 | 11.621 | 0.446 | 12.414 |
| Mean index at 5000 nm | 3.2483 | 3.2227 | 3.2398 | 0.0270 | 3.3410 |
| Birefringence at 5000 nm without local fields | 0.3085 | 0.2378 | 0.3052 | 0.0708 | 0.3466 |
| Energy at which absorption first reaches 1 per µm (eV) | 0.941 | 1.046 | 0.953 | 0.105 | 0.816 |
| Absorption 0.5 eV above the least direct gap (1/µm) | 3.75 | 0.91 | 3.79 | 2.84 | 3.24 |
| Absorption 1 eV above the least direct gap (1/µm) | 11.80 | 11.37 | 11.93 | 0.45 | 10.69 |
| Ideal solar efficiency of a 500 nm film (%) | 12.77 | 11.92 | 13.23 | 0.97 | 7.89 |
| Ideal solar efficiency of a 2 µm film (%) | 13.33 | 12.89 | 13.83 | 0.67 | 8.46 |
| Solar limit of a perfect absorber with the same gap (%) | 16.62 | 16.62 | 17.16 | 0.54 | 9.82 |
| Reflectance at 589 nm (%) | 41.74 | 42.50 | 41.79 | 0.75 | 40.81 |

The error bar of HSE06's gaps is the 0.0135 eV between its two meshes, and covers the mesh alone.

### Limits

The shift rests on HSE06. Another hybrid can give another gap, which the error bars don't cover.

Local fields differ between the axes, so they can change the birefringence by far more than its error bar here. A self-consistent response to a field includes them, and this spectrum doesn't.

Gaussians at a few k-points give the absorption just above the edge as separate bumps, and what they spill under the least direct gap is cut from ε₂ but kept in ε₁. So the onset and any thin film's efficiency are rough.
